# Phonon polaritons: Zn3BP3O12, polymorph S1

The nominal charges in Zn3BP3O12 are Zn +2, B +3, P +5 and O -2.

The modes are from r²SCAN+rVV10, and the response to a field from r²SCAN, in our DFT code.

Light and a polar vibration of the same frequency mix into a phonon polariton. Its wave vector is k = 2πν√ε(ν), where ε(ν) is ε∞ plus each mode's S/(ν₀² − ν²). The strengths S follow from the Born charges and the modes, and are printed in the log of the infrared spectrum.

With ε∞ of 2.832, 2.843 and 2.827 along x, y and z, and without damping, these give the following. A dash marks a negative permittivity, at which no wave travels. Only the diagonal is used, which is approximate in a crystal of this low symmetry.

| cm⁻¹ | ε xx | ε yy | ε zz | k/2π along x, y, z's fields (cm⁻¹) |
| --- | --- | --- | --- | --- |
| 20.4 | 9.48 | 6.90 | 7.70 | 63 54 57 |
| 40.4 | 10.55 | 7.04 | 8.06 | 131 107 115 |
| 60.4 | 72.38 | 7.44 | 17.69 | 514 165 254 |
| 80.4 | 17.72 | 7.68 | 13.15 | 338 223 292 |
| 100.4 | 10.30 | -12.33 | 10.42 | 322 – 324 |
| 120.4 | -13.71 | 7.25 | 4.43 | – 324 253 |
| 140.4 | 10.48 | 5.47 | 8.92 | 455 328 419 |
| 160.4 | 7.93 | 11.42 | 10.56 | 452 542 521 |
| 180.4 | 7.53 | -21.99 | 1.36 | 495 – 210 |
| 200.4 | 0.80 | 4.02 | 2.43 | 180 402 312 |
| 220.4 | 5.20 | 4.71 | 4.42 | 502 478 464 |
| 240.4 | 8.04 | -29.43 | 5.20 | 682 – 548 |
| 260.4 | 0.06 | 17.66 | 6.45 | 65 1094 661 |
| 280.4 | 5.74 | 2.26 | 11.80 | 672 422 963 |
| 300.4 | 4.98 | 10.75 | 2.32 | 670 985 458 |
| 320.4 | 2.46 | 2.83 | 2.72 | 502 539 528 |
| 340.4 | 1.66 | 2.71 | 4.15 | 438 560 693 |
| 360.4 | 2.87 | 3.66 | 4.78 | 610 689 788 |
| 380.4 | 3.31 | 4.61 | 6.23 | 693 817 949 |
| 400.4 | 3.43 | 3.56 | 0.77 | 741 756 351 |
| 420.4 | 4.10 | 4.72 | 1.34 | 851 913 486 |
| 440.4 | 5.23 | 1.84 | 4.11 | 1007 598 893 |
| 460.4 | -6.87 | -3.06 | -5.68 | – – – |
| 480.4 | -3.83 | -9.13 | 0.08 | – – 133 |
| 500.4 | 3.42 | -690.05 | 4.63 | 925 – 1077 |
| 520.4 | 4.31 | 17.44 | 30.63 | 1080 2173 2880 |
| 540.4 | 4.81 | 4.47 | 2.56 | 1185 1142 865 |
| 560.4 | 4.19 | 3.19 | 3.44 | 1147 1002 1040 |
| 580.4 | 5.50 | -13.77 | 3.73 | 1362 – 1120 |
| 600.4 | 7.91 | -4.93 | 1.19 | 1689 – 655 |
| 620.4 | -10.39 | 2.30 | -4.40 | – 942 – |
| 640.4 | 12.21 | 0.33 | 11.43 | 2238 369 2165 |
| 660.4 | -4.63 | 1.02 | 1.59 | – 666 834 |
| 680.4 | -0.68 | 2.77 | 0.32 | – 1133 386 |
| 700.4 | 2.18 | 2.43 | 2.91 | 1034 1092 1195 |
| 720.4 | 2.86 | 3.56 | 3.22 | 1218 1359 1292 |
| 740.4 | 3.37 | 3.95 | 3.47 | 1359 1472 1380 |
| 760.4 | 3.85 | 4.36 | 3.71 | 1493 1587 1465 |
| 780.4 | 4.44 | 4.86 | 3.98 | 1644 1720 1556 |
| 800.4 | 5.40 | 5.61 | 4.32 | 1859 1896 1664 |
| 820.4 | 8.72 | 7.24 | 5.16 | 2423 2207 1863 |
| 840.4 | -1.83 | 23.90 | 3.25 | – 4109 1515 |
| 860.4 | 4.05 | 3.56 | 4.67 | 1732 1623 1860 |
| 880.4 | -0.53 | -6.43 | 3.98 | – – 1757 |
| 900.4 | 3.03 | 2.52 | 5.16 | 1566 1428 2045 |
| 920.4 | 4.38 | 0.86 | 6.32 | 1925 853 2314 |
| 940.4 | 4.76 | 6.84 | 6.13 | 2051 2459 2329 |
| 960.4 | 6.86 | 2.33 | 8.53 | 2515 1467 2805 |
| 980.4 | 36.49 | 21.17 | 29.21 | 5922 4511 5298 |
| 1000.4 | 19.94 | -1.12 | 5.43 | 4467 – 2331 |
| 1020.4 | -12.95 | 1.26 | 4.48 | – 1145 2159 |
| 1040.4 | -0.27 | 0.85 | -14.26 | – 961 – |
| 1060.4 | 0.54 | 3.95 | -6.89 | 782 2107 – |
| 1080.4 | 4.13 | 13.96 | -1.47 | 2195 4037 – |
| 1100.4 | 2.73 | -1.76 | 0.59 | 1817 – 846 |
| 1120.4 | 20.34 | 12.21 | 6.00 | 5053 3915 2746 |
| 1140.4 | -4.92 | -2.30 | -1.22 | – – – |
| 1160.4 | -1.31 | 0.37 | 1.12 | – 706 1228 |
| 1180.4 | -0.14 | 0.55 | 2.86 | – 871 1997 |
| 1200.4 | 0.57 | 1.51 | 15.21 | 907 1476 4682 |
| 1220.4 | 1.12 | 2.56 | -2.69 | 1294 1952 – |
| 1240.4 | 3.60 | 6.75 | -0.20 | 2355 3222 – |
| 1260.4 | 0.32 | -2.70 | 0.22 | 707 – 588 |
| 1280.4 | 0.93 | -0.03 | 0.67 | 1232 – 1047 |
| 1300.4 | 1.18 | 0.65 | 0.95 | 1415 1052 1269 |
| 1320.4 | 1.35 | 1.01 | 1.16 | 1537 1324 1420 |
| 1340.4 | 1.48 | 1.23 | 1.31 | 1633 1488 1537 |
| 1360.4 | 1.59 | 1.40 | 1.44 | 1715 1608 1634 |
| 1380.4 | 1.68 | 1.52 | 1.55 | 1787 1705 1718 |
| 1400.4 | 1.75 | 1.63 | 1.64 | 1854 1787 1793 |
| 1420.4 | 1.82 | 1.72 | 1.72 | 1915 1860 1861 |
| 1440.4 | 1.88 | 1.79 | 1.79 | 1973 1927 1925 |
| 1460.4 | 1.93 | 1.85 | 1.85 | 2028 1989 1984 |
| 1480.4 | 1.97 | 1.91 | 1.90 | 2080 2046 2041 |
| 1500.4 | 2.02 | 1.96 | 1.95 | 2131 2101 2095 |
| 1520.4 | 2.06 | 2.01 | 1.99 | 2180 2154 2146 |
| 1540.4 | 2.09 | 2.05 | 2.03 | 2227 2204 2196 |
| 1560.4 | 2.12 | 2.08 | 2.07 | 2273 2253 2245 |
| 1580.4 | 2.15 | 2.12 | 2.10 | 2319 2301 2292 |
| 1600.4 | 2.18 | 2.15 | 2.13 | 2363 2347 2338 |

Where some of the whole tensor's principal values are negative and others positive the crystal is hyperbolic, and guides light on cones. These are the ranges over which the number of negative values stays the same, leaving out those narrower than 3 cm⁻¹:

| From (cm⁻¹) | To (cm⁻¹) | Signs |
| --- | --- | --- |
| 61 | 64 | one principal value negative |
| 84 | 88 | one principal value negative |
| 116 | 121 | one principal value negative |
| 123 | 130 | one principal value negative |
| 146 | 151 | one principal value negative |
| 166 | 175 | one principal value negative |
| 180 | 184 | two negative |
| 191 | 195 | two negative |
| 195 | 200 | one principal value negative |
| 234 | 238 | one principal value negative |
| 240 | 249 | one principal value negative |
| 250 | 254 | one principal value negative |
| 255 | 260 | one principal value negative |
| 288 | 299 | one principal value negative |
| 303 | 307 | one principal value negative |
| 308 | 314 | one principal value negative |
| 329 | 334 | one principal value negative |
| 392 | 399 | one principal value negative |
| 500 | 504 | one principal value negative |
| 524 | 530 | one principal value negative |
| 565 | 570 | one principal value negative |
| 578 | 587 | one principal value negative |
| 599 | 603 | one principal value negative |
| 617 | 637 | one principal value negative |
| 641 | 645 | one principal value negative |
| 653 | 657 | two negative |
| 657 | 672 | one principal value negative |
| 832 | 844 | one principal value negative |
| 847 | 853 | one principal value negative |
| 876 | 882 | two negative |
| 882 | 888 | one principal value negative |
| 952 | 957 | one principal value negative |
| 987 | 991 | one principal value negative |
| 991 | 1002 | two negative |
| 1007 | 1013 | two negative |
| 1014 | 1018 | one principal value negative |
| 1019 | 1034 | one principal value negative |
| 1034 | 1038 | all three negative |
| 1042 | 1049 | one principal value negative |
| 1052 | 1065 | one principal value negative |
| 1066 | 1071 | one principal value negative |
| 1071 | 1085 | one principal value negative |
| 1092 | 1096 | two negative |
| 1098 | 1103 | two negative |
| 1103 | 1114 | one principal value negative |
| 1125 | 1132 | two negative |
| 1133 | 1140 | all three negative |
| 1140 | 1157 | two negative |
| 1157 | 1170 | one principal value negative |
| 1170 | 1175 | two negative |
| 1175 | 1184 | one principal value negative |
| 1205 | 1245 | one principal value negative |
| 1245 | 1249 | one principal value negative |
| 1249 | 1263 | two negative |
| 1264 | 1281 | one principal value negative |

A flat face binds a surface polariton near where ε rises through −1, and a small sphere resonates where it rises through −2. Taking each axis as if it were isotropic, and leaving out crossings that lie within 1 cm⁻¹ of a mode with strength along that axis:

| Axis | ε = −1 (cm⁻¹) | ε = −2 (cm⁻¹) |
| --- | --- | --- |
| x | 64, 86, 126, 149, 171, 196, 259, 290, 312, 333, 461, 481, 625, 668, 842, 880, 985, 1018, 1037, 1056, 1093, 1164, 1251 | 63, 86, 125, 149, 171, 195, 257, 290, 311, 332, 461, 481, 624, 665, 840, 879, 985, 1017, 1032, 1055, 1092, 1154, 1249 |
| y | 117, 131, 136, 179, 184, 195, 210, 215, 238, 247, 263, 272, 307, 335, 391, 440, 461, 468, 481, 494, 503, 523, 557, 586, 602, 613, 656, 852, 886, 920, 957, 1001, 1010, 1037, 1095, 1101, 1148, 1172, 1269 | 117, 131, 136, 179, 183, 194, 210, 215, 238, 246, 263, 271, 306, 391, 461, 494, 503, 523, 557, 585, 601, 655, 851, 884, 919, 956, 999, 1008, 1036, 1094, 1100, 1142, 1171, 1263 |
| z | 85, 116, 119, 124, 136, 148, 172, 179, 192, 209, 269, 291, 309, 397, 418, 461, 529, 568, 599, 623, 644, 654, 834, 983, 997, 1013, 1047, 1083, 1090, 1130, 1141, 1231, 1246 | 116, 119, 123, 136, 148, 171, 178, 191, 209, 268, 290, 308, 396, 418, 461, 528, 567, 598, 622, 644, 834, 983, 997, 1013, 1046, 1070, 1077, 1129, 1138, 1224 |

With a break of under 0.5 cm⁻¹ taken as none, the widest band in which ε is under −1 is 1124.9–1164.4 cm⁻¹ along x, 1124.6–1147.6 cm⁻¹ along y and 1204.5–1231.4 cm⁻¹ along z. Such a band can end within 1 cm⁻¹ of a mode, and so at a crossing that the table leaves out.

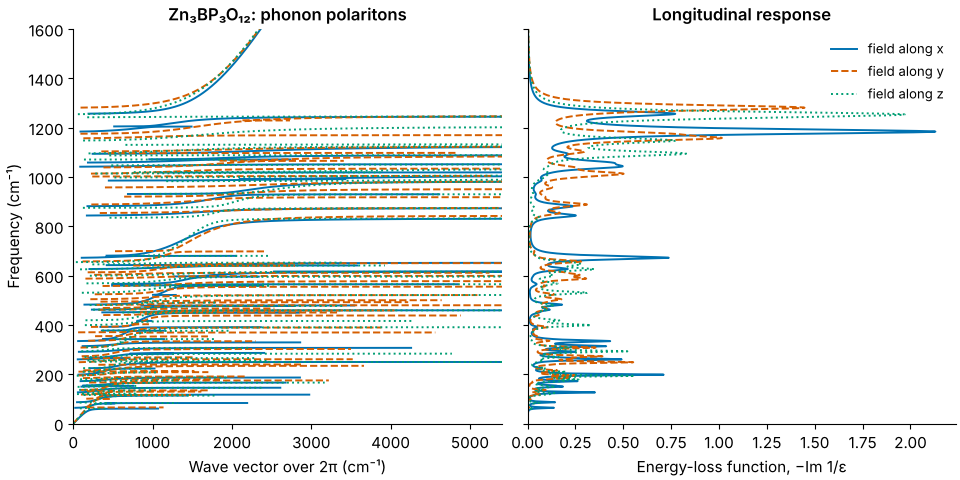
Left: the dispersion of light in polymorph S1 of Zn3BP3O12, without damping, for a field along each Cartesian axis. No wave travels where a curve is missing. Right: the energy-loss function with the assumed widths, which peaks at the longitudinal frequencies.

The widest ranges over which it is hyperbolic without a break, on a grid with steps of 0.27 cm⁻¹, are 1140–1184, 1205–1245 and 1245–1281 cm⁻¹.
